# Local structure and the atoms' vibrations: Li18ScAlCrGa2FeP12, polymorph F1

The nominal charges in Li18ScAlCrGa2FeP12 are Li +1, Sc +3, Al +3, Cr +3, Ga +3, Fe +3 and P -3.

The phonons here are calculated in the learned interatomic potential that was used for the structure search.

Total scattering and X-ray absorption fine structure see distances between atoms, blurred by vibration. Neighbours tend to move together, so the blur is less than their separate motions would give. For two atoms joined by the unit vector d, the mean square relative displacement is σ² = d·U₁·d + d·U₂·d − 2⟨(d·u₁)(d·u₂)⟩, where U is an atom's own mean square displacement and the last term is summed over all the phonons with their phases.

Polymorph F1's values are those of ordering F1-1 (C2, 36 atoms) alone. It stands for 100% of the weight at 300 K, which is its own and that of any other orderings that weren't calculated and are assigned to it. It is periodic, so disorder among the sites isn't included.

## Polymorph F1

The phonons are the learned potential's, from a supercell of 2520 atoms and a mesh of 12×6×6 wave vectors. Distances are those of its static structure, with no thermal expansion.

### Near contacts

Each row is a set of contacts that symmetry makes equal, in the first shell of its two elements. Two elements are listed if their shortest distance is within 1.25 times the larger of their nearest-neighbour distances. A shell ends at the widest gap in their distances that begins within 1.35 times the shortest. σ² is in Å². The last column is the share of the two atoms' separate motion at 300 K that their moving together removes.

| Pair | Length (Å) | In the primitive cell | σ² at 20 K | σ² at 100 K | σ² at 200 K | σ² at 300 K | σ² at 450 K | σ² at 600 K | Correlation |
| --- | --- | --- | --- | --- | --- | --- | --- | --- | --- |
| Li–Li | 2.772 | 2 | 0.0131 | 0.0135 | 0.0158 | 0.0196 | 0.0264 | 0.0338 | 29% |
| Li–Li | 2.807 | 2 | 0.0135 | 0.0140 | 0.0167 | 0.0209 | 0.0284 | 0.0364 | 28% |
| Li–Li | 2.833 | 2 | 0.0136 | 0.0141 | 0.0168 | 0.0210 | 0.0286 | 0.0366 | 28% |
| Li–Li | 2.845 | 2 | 0.0134 | 0.0138 | 0.0164 | 0.0205 | 0.0278 | 0.0356 | 26% |
| Li–Li | 2.849 | 2 | 0.0144 | 0.0150 | 0.0181 | 0.0230 | 0.0314 | 0.0404 | 28% |
| Li–Li | 2.850 | 2 | 0.0141 | 0.0146 | 0.0176 | 0.0223 | 0.0304 | 0.0391 | 27% |
| Li–Li | 2.852 | 2 | 0.0143 | 0.0148 | 0.0178 | 0.0224 | 0.0306 | 0.0394 | 29% |
| Li–Li | 2.888 | 2 | 0.0147 | 0.0153 | 0.0187 | 0.0238 | 0.0326 | 0.0421 | 27% |
| Li–Li | 2.890 | 2 | 0.0150 | 0.0155 | 0.0190 | 0.0243 | 0.0333 | 0.0430 | 28% |
| Li–Li | 2.894 | 2 | 0.0143 | 0.0148 | 0.0179 | 0.0227 | 0.0311 | 0.0400 | 25% |
| Li–Li | 2.894 | 2 | 0.0147 | 0.0154 | 0.0188 | 0.0240 | 0.0329 | 0.0424 | 25% |
| Li–Li | 2.895 | 2 | 0.0145 | 0.0151 | 0.0183 | 0.0232 | 0.0318 | 0.0410 | 24% |
| Li–Li | 2.899 | 2 | 0.0150 | 0.0156 | 0.0191 | 0.0245 | 0.0337 | 0.0434 | 28% |
| Li–Li | 2.901 | 2 | 0.0148 | 0.0154 | 0.0188 | 0.0240 | 0.0329 | 0.0425 | 26% |
| Li–Li | 2.906 | 2 | 0.0142 | 0.0149 | 0.0181 | 0.0229 | 0.0314 | 0.0404 | 24% |
| Li–Li | 2.909 | 2 | 0.0150 | 0.0156 | 0.0192 | 0.0246 | 0.0339 | 0.0437 | 27% |
| Li–Li | 2.919 | 2 | 0.0154 | 0.0161 | 0.0200 | 0.0257 | 0.0355 | 0.0458 | 27% |
| Li–Li | 2.937 | 2 | 0.0148 | 0.0154 | 0.0189 | 0.0242 | 0.0332 | 0.0428 | 24% |
| Li–Li | 2.941 | 2 | 0.0150 | 0.0157 | 0.0194 | 0.0248 | 0.0342 | 0.0441 | 22% |
| Li–Li | 2.959 | 2 | 0.0151 | 0.0158 | 0.0196 | 0.0252 | 0.0347 | 0.0449 | 24% |
| Li–Li | 2.968 | 2 | 0.0156 | 0.0164 | 0.0204 | 0.0263 | 0.0364 | 0.0471 | 25% |
| Li–Al | 2.880 | 1 | 0.0081 | 0.0085 | 0.0101 | 0.0126 | 0.0171 | 0.0219 | 31% |
| Li–Al | 2.900 | 1 | 0.0083 | 0.0087 | 0.0105 | 0.0131 | 0.0178 | 0.0228 | 31% |
| Li–Al | 2.966 | 2 | 0.0092 | 0.0097 | 0.0119 | 0.0152 | 0.0209 | 0.0270 | 30% |
| Li–P | 2.497 | 2 | 0.0081 | 0.0084 | 0.0098 | 0.0122 | 0.0165 | 0.0212 | 42% |
| Li–P | 2.503 | 2 | 0.0081 | 0.0083 | 0.0098 | 0.0122 | 0.0164 | 0.0210 | 41% |
| Li–P | 2.505 | 2 | 0.0086 | 0.0088 | 0.0104 | 0.0130 | 0.0177 | 0.0227 | 43% |
| Li–P | 2.516 | 2 | 0.0089 | 0.0092 | 0.0110 | 0.0139 | 0.0190 | 0.0245 | 40% |
| Li–P | 2.516 | 2 | 0.0086 | 0.0088 | 0.0105 | 0.0132 | 0.0180 | 0.0231 | 40% |
| Li–P | 2.517 | 2 | 0.0087 | 0.0090 | 0.0108 | 0.0136 | 0.0185 | 0.0237 | 40% |
| Li–P | 2.520 | 2 | 0.0085 | 0.0088 | 0.0105 | 0.0132 | 0.0180 | 0.0230 | 35% |
| Li–P | 2.520 | 2 | 0.0084 | 0.0087 | 0.0103 | 0.0130 | 0.0176 | 0.0226 | 40% |
| Li–P | 2.521 | 2 | 0.0087 | 0.0089 | 0.0107 | 0.0135 | 0.0184 | 0.0236 | 41% |
| Li–P | 2.523 | 2 | 0.0085 | 0.0088 | 0.0106 | 0.0133 | 0.0181 | 0.0232 | 35% |
| Li–P | 2.525 | 2 | 0.0088 | 0.0091 | 0.0109 | 0.0137 | 0.0187 | 0.0240 | 39% |
| Li–P | 2.529 | 2 | 0.0091 | 0.0093 | 0.0113 | 0.0143 | 0.0196 | 0.0252 | 41% |
| Li–P | 2.530 | 2 | 0.0090 | 0.0093 | 0.0112 | 0.0142 | 0.0195 | 0.0251 | 38% |
| Li–P | 2.532 | 2 | 0.0087 | 0.0090 | 0.0107 | 0.0135 | 0.0185 | 0.0237 | 40% |
| Li–P | 2.532 | 2 | 0.0088 | 0.0091 | 0.0110 | 0.0139 | 0.0189 | 0.0244 | 39% |
| Li–P | 2.537 | 2 | 0.0088 | 0.0091 | 0.0109 | 0.0138 | 0.0188 | 0.0242 | 37% |
| Li–P | 2.537 | 2 | 0.0086 | 0.0089 | 0.0107 | 0.0135 | 0.0183 | 0.0236 | 38% |
| Li–P | 2.540 | 2 | 0.0089 | 0.0092 | 0.0111 | 0.0141 | 0.0193 | 0.0249 | 37% |
| Li–P | 2.543 | 2 | 0.0088 | 0.0091 | 0.0110 | 0.0139 | 0.0190 | 0.0245 | 37% |
| Li–P | 2.544 | 2 | 0.0090 | 0.0093 | 0.0112 | 0.0142 | 0.0195 | 0.0251 | 39% |
| Li–P | 2.546 | 2 | 0.0092 | 0.0095 | 0.0116 | 0.0148 | 0.0203 | 0.0261 | 38% |
| Li–P | 2.553 | 2 | 0.0089 | 0.0093 | 0.0112 | 0.0143 | 0.0195 | 0.0251 | 36% |
| Li–P | 2.574 | 2 | 0.0094 | 0.0099 | 0.0123 | 0.0159 | 0.0220 | 0.0284 | 28% |
| Li–P | 2.598 | 2 | 0.0093 | 0.0098 | 0.0122 | 0.0157 | 0.0217 | 0.0281 | 30% |
| Li–P | 2.598 | 2 | 0.0100 | 0.0106 | 0.0135 | 0.0176 | 0.0245 | 0.0317 | 27% |
| Li–P | 2.599 | 2 | 0.0100 | 0.0106 | 0.0135 | 0.0176 | 0.0245 | 0.0318 | 26% |
| Li–P | 2.602 | 2 | 0.0097 | 0.0102 | 0.0128 | 0.0165 | 0.0229 | 0.0297 | 25% |
| Li–P | 2.603 | 2 | 0.0104 | 0.0110 | 0.0141 | 0.0185 | 0.0259 | 0.0336 | 26% |
| Li–P | 2.603 | 2 | 0.0097 | 0.0103 | 0.0129 | 0.0168 | 0.0233 | 0.0301 | 30% |
| Li–P | 2.610 | 2 | 0.0100 | 0.0106 | 0.0135 | 0.0175 | 0.0244 | 0.0317 | 30% |
| Li–P | 2.614 | 2 | 0.0096 | 0.0102 | 0.0129 | 0.0167 | 0.0232 | 0.0300 | 29% |
| Li–P | 2.615 | 2 | 0.0102 | 0.0109 | 0.0140 | 0.0183 | 0.0256 | 0.0332 | 24% |
| Li–P | 2.620 | 2 | 0.0104 | 0.0111 | 0.0143 | 0.0188 | 0.0263 | 0.0342 | 23% |
| Li–P | 2.632 | 2 | 0.0104 | 0.0111 | 0.0144 | 0.0190 | 0.0266 | 0.0346 | 20% |
| Li–P | 2.645 | 2 | 0.0105 | 0.0113 | 0.0147 | 0.0193 | 0.0271 | 0.0352 | 21% |
| Li–P | 2.672 | 2 | 0.0108 | 0.0117 | 0.0154 | 0.0204 | 0.0287 | 0.0373 | 16% |
| Li–Sc | 2.977 | 1 | 0.0074 | 0.0077 | 0.0092 | 0.0115 | 0.0155 | 0.0198 | 37% |
| Li–Sc | 2.979 | 1 | 0.0074 | 0.0077 | 0.0092 | 0.0115 | 0.0155 | 0.0198 | 37% |
| Li–Sc | 3.026 | 2 | 0.0083 | 0.0086 | 0.0104 | 0.0131 | 0.0180 | 0.0231 | 37% |
| Li–Cr | 2.881 | 1 | 0.0075 | 0.0079 | 0.0095 | 0.0119 | 0.0162 | 0.0208 | 31% |
| Li–Cr | 2.907 | 1 | 0.0077 | 0.0081 | 0.0099 | 0.0125 | 0.0170 | 0.0219 | 30% |
| Li–Cr | 2.953 | 2 | 0.0083 | 0.0088 | 0.0109 | 0.0139 | 0.0191 | 0.0247 | 29% |
| Li–Fe | 2.863 | 1 | 0.0085 | 0.0091 | 0.0115 | 0.0148 | 0.0205 | 0.0266 | 29% |
| Li–Fe | 2.889 | 1 | 0.0085 | 0.0092 | 0.0116 | 0.0151 | 0.0209 | 0.0271 | 27% |
| Li–Fe | 2.892 | 2 | 0.0092 | 0.0098 | 0.0126 | 0.0165 | 0.0230 | 0.0298 | 27% |
| Li–Ga | 2.884 | 1 | 0.0081 | 0.0087 | 0.0111 | 0.0143 | 0.0198 | 0.0256 | 32% |
| Li–Ga | 2.935 | 1 | 0.0084 | 0.0091 | 0.0116 | 0.0151 | 0.0210 | 0.0272 | 29% |
| Li–Ga | 2.948 | 2 | 0.0090 | 0.0096 | 0.0124 | 0.0163 | 0.0227 | 0.0295 | 30% |
| Li–Ga | 2.957 | 1 | 0.0083 | 0.0091 | 0.0117 | 0.0153 | 0.0212 | 0.0275 | 29% |
| Li–Ga | 2.990 | 2 | 0.0090 | 0.0097 | 0.0127 | 0.0166 | 0.0233 | 0.0303 | 29% |
| Li–Ga | 2.996 | 1 | 0.0086 | 0.0094 | 0.0122 | 0.0159 | 0.0222 | 0.0288 | 28% |
| Al–P | 2.387 | 2 | 0.0032 | 0.0033 | 0.0039 | 0.0048 | 0.0065 | 0.0083 | 65% |
| Al–P | 2.389 | 2 | 0.0032 | 0.0033 | 0.0039 | 0.0048 | 0.0065 | 0.0083 | 64% |
| Al–Ga | 2.894 | 2 | 0.0032 | 0.0036 | 0.0050 | 0.0067 | 0.0094 | 0.0123 | 46% |
| Sc–P | 2.502 | 2 | 0.0026 | 0.0026 | 0.0031 | 0.0039 | 0.0052 | 0.0067 | 70% |
| Sc–P | 2.504 | 2 | 0.0026 | 0.0026 | 0.0031 | 0.0039 | 0.0053 | 0.0067 | 70% |
| Cr–P | 2.308 | 2 | 0.0026 | 0.0026 | 0.0031 | 0.0039 | 0.0053 | 0.0069 | 69% |
| Cr–P | 2.310 | 2 | 0.0026 | 0.0026 | 0.0031 | 0.0039 | 0.0054 | 0.0069 | 69% |
| Fe–P | 2.349 | 2 | 0.0028 | 0.0029 | 0.0037 | 0.0047 | 0.0066 | 0.0085 | 65% |
| Fe–P | 2.358 | 2 | 0.0029 | 0.0030 | 0.0038 | 0.0049 | 0.0068 | 0.0088 | 65% |
| Ga–P | 2.395 | 2 | 0.0027 | 0.0028 | 0.0036 | 0.0047 | 0.0066 | 0.0086 | 66% |
| Ga–P | 2.414 | 2 | 0.0028 | 0.0030 | 0.0039 | 0.0051 | 0.0072 | 0.0094 | 64% |
| Ga–P | 2.428 | 2 | 0.0029 | 0.0031 | 0.0041 | 0.0054 | 0.0076 | 0.0099 | 62% |
| Ga–P | 2.438 | 2 | 0.0029 | 0.0032 | 0.0042 | 0.0056 | 0.0079 | 0.0104 | 60% |
| Sc–Ga | 2.894 | 2 | 0.0024 | 0.0027 | 0.0037 | 0.0050 | 0.0072 | 0.0094 | 50% |
| Cr–Fe | 2.894 | 2 | 0.0028 | 0.0032 | 0.0047 | 0.0065 | 0.0093 | 0.0122 | 42% |

Where a shell is narrow, a measurement sees its thermal σ² and the static variance of its lengths added together. By kind, and split at any gap of over 0.2 Å, these are:

| Pair | Contacts in the primitive cell | Mean length (Å) | Static variance (Å²) | Thermal σ² at 20 K (Å²) | At 300 K | Range of lengths (Å) | Range of σ² at 300 K |
| --- | --- | --- | --- | --- | --- | --- | --- |
| Li–Li | 42 | 2.886 | 0.0023 | 0.0145 | 0.0233 | 2.772 to 2.968 | 0.0196 to 0.0263 |
| Li–Al | 4 | 2.928 | 0.0015 | 0.0087 | 0.0140 | 2.880 to 2.966 | 0.0126 to 0.0152 |
| Li–P | 72 | 2.560 | 0.0021 | 0.0092 | 0.0152 | 2.497 to 2.672 | 0.0122 to 0.0204 |
| Li–Sc | 4 | 3.002 | 0.0006 | 0.0078 | 0.0123 | 2.977 to 3.026 | 0.0115 to 0.0131 |
| Li–Cr | 4 | 2.923 | 0.0010 | 0.0080 | 0.0131 | 2.881 to 2.953 | 0.0119 to 0.0139 |
| Li–Fe | 4 | 2.884 | 0.0001 | 0.0089 | 0.0157 | 2.863 to 2.892 | 0.0148 to 0.0165 |
| Li–Ga | 8 | 2.956 | 0.0012 | 0.0086 | 0.0158 | 2.884 to 2.996 | 0.0143 to 0.0166 |
| Al–P | 4 | 2.388 | 0.0000 | 0.0032 | 0.0048 | 2.387 to 2.389 | 0.0048 to 0.0048 |
| Al–Ga | 2 | 2.894 | 0.0000 | 0.0032 | 0.0067 | 2.894 to 2.894 | 0.0067 to 0.0067 |
| Sc–P | 4 | 2.503 | 0.0000 | 0.0026 | 0.0039 | 2.502 to 2.504 | 0.0039 to 0.0039 |
| Cr–P | 4 | 2.309 | 0.0000 | 0.0026 | 0.0039 | 2.308 to 2.310 | 0.0039 to 0.0039 |
| Fe–P | 4 | 2.354 | 0.0000 | 0.0029 | 0.0048 | 2.349 to 2.358 | 0.0047 to 0.0049 |
| Ga–P | 8 | 2.419 | 0.0003 | 0.0028 | 0.0052 | 2.395 to 2.438 | 0.0047 to 0.0056 |
| Sc–Ga | 2 | 2.894 | 0.0000 | 0.0024 | 0.0050 | 2.894 to 2.894 | 0.0050 to 0.0050 |
| Cr–Fe | 2 | 2.894 | 0.0000 | 0.0028 | 0.0065 | 2.894 to 2.894 | 0.0065 to 0.0065 |

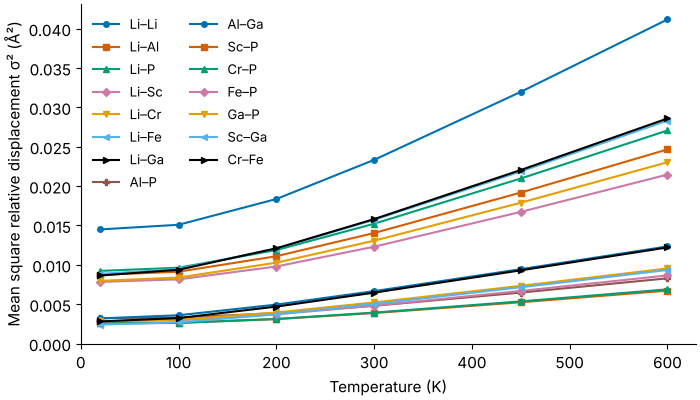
The mean σ² of each kind of near contact in F1. A stiff bond has a small value that rises slowly.

### Pair distribution

Every pair within 13.5 Å adds a Gaussian of variance σ² at its distance. With ρᵢⱼ(r) the pairs of two elements per Å and per atom, each counted from both of its atoms, ρ the atoms per Å³ and w an element's weight, G(r) = Σ wᵢ·wⱼ·ρᵢⱼ(r)/(⟨w⟩²·r) − 4πr·ρ. Here ρ = 1/16.336. For X-rays w is taken as the atomic number, and for neutrons it is the natural element's scattering length in pymatgen's table. That length is negative for Li, whose pairs with the other elements give negative peaks. At 300 K, in 1/Å²:

| r (Å) | X-rays | neutrons |
| --- | --- | --- |
| 1.20 | −0.92 | −0.92 |
| 1.30 | −1.00 | −1.00 |
| 1.40 | −1.08 | −1.08 |
| 1.50 | −1.15 | −1.15 |
| 1.60 | −1.23 | −1.23 |
| 1.70 | −1.31 | −1.31 |
| 1.80 | −1.38 | −1.38 |
| 1.90 | −1.46 | −1.46 |
| 2.00 | −1.54 | −1.54 |
| 2.10 | −1.60 | −1.61 |
| 2.20 | −0.94 | −0.42 |
| 2.30 | 3.56 | 8.58 |
| 2.40 | 6.70 | 12.45 |
| 2.50 | 4.16 | 2.36 |
| 2.60 | 0.52 | −9.63 |
| 2.70 | −0.69 | −7.62 |
| 2.80 | 0.30 | −1.56 |
| 2.90 | 1.88 | 2.42 |
| 3.00 | −0.25 | −2.71 |
| 3.10 | −1.83 | −3.92 |
| 3.20 | −2.32 | −2.91 |
| 3.30 | −2.51 | −2.58 |
| 3.40 | −2.61 | −2.60 |
| 3.50 | −2.63 | −2.49 |
| 3.60 | −2.48 | −1.79 |
| 3.70 | −2.16 | −0.70 |
| 3.80 | −1.29 | 1.43 |
| 3.90 | 0.13 | 3.00 |
| 4.00 | 1.27 | 0.98 |
| 4.10 | 1.94 | −0.47 |
| 4.20 | 2.11 | 3.10 |
| 4.30 | 0.72 | 4.51 |
| 4.40 | −1.39 | 0.28 |
| 4.50 | −2.19 | −4.74 |
| 4.60 | −0.60 | −6.20 |
| 4.70 | 2.75 | −4.11 |
| 4.80 | 5.47 | −1.66 |
| 4.90 | 5.95 | 0.83 |
| 5.00 | 3.31 | −0.38 |
| 5.10 | −0.59 | −3.93 |
| 5.20 | −2.98 | −4.87 |
| 5.30 | −3.83 | −4.34 |
| 5.40 | −4.08 | −4.03 |
| 5.50 | −4.02 | −3.59 |
| 5.60 | −3.28 | −1.46 |
| 5.70 | −1.17 | 4.33 |
| 5.80 | 0.42 | 8.52 |
| 5.90 | −0.97 | 3.82 |
| 6.00 | −2.77 | −3.16 |
| 6.10 | −2.78 | −7.12 |
| 6.20 | −0.43 | −5.57 |
| 6.30 | 3.75 | 1.62 |
| 6.40 | 6.75 | 7.69 |
| 6.50 | 5.37 | 5.62 |
| 6.60 | 0.66 | −1.38 |
| 6.70 | −3.00 | −4.61 |
| 6.80 | −3.58 | −2.45 |
| 6.90 | −1.40 | 3.59 |
| 7.00 | 2.71 | 12.35 |
| 7.10 | 5.35 | 17.04 |
| 7.20 | 3.71 | 12.10 |
| 7.30 | 1.68 | 6.05 |
| 7.40 | 3.02 | 7.17 |
| 7.50 | 3.99 | 6.94 |
| 7.60 | 1.01 | −1.77 |
| 7.70 | −2.85 | −9.49 |
| 7.80 | −4.78 | −9.98 |
| 7.90 | −5.18 | −7.01 |
| 8.00 | −4.50 | −3.44 |

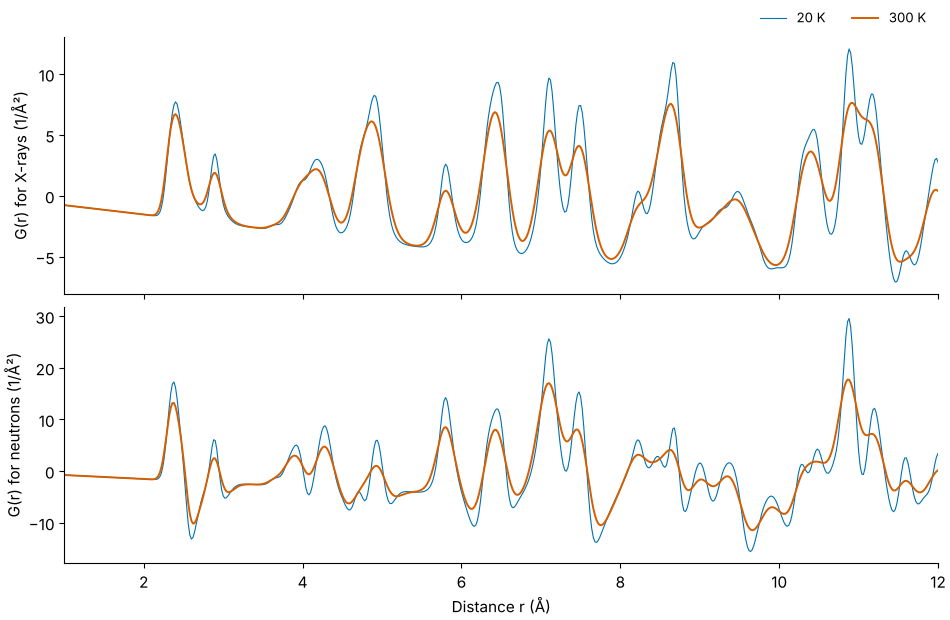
The reduced pair distribution function of F1 at 20 and 300 K, weighted for X-rays and for neutrons. The peaks' widths come from harmonic vibration alone, with no instrument's blur.

### Kinetic energies and isotopes

An atom's kinetic energy K is half of its share of every mode's energy, and its mean force constant is its mass times its mean square angular frequency. K exceeds the classical 3kT/2 by an amount that, when hot, goes as the force constant over the mass, so among one element's sites the stiffest draws the heavy isotopes most. Modes too soft to count elsewhere are given their classical energy here. For a nominal isotope one unit heavier than the element's mean mass m, whether or not it has one, ln β = (K/kT − 3/2)/(m + 1), to first order in the mass. For the first site below at 300 K that is (47.391/25.852 − 1.5)/(6.94 + 1) = 41.96×10⁻³. Between two phases at equilibrium the difference of their 1000 ln β is the vibrational part of the fractionation, per thousand. In the heaviest elements the nucleus's size matters more.

| Element | Atoms | Nearest neighbour (Å) | K at 20 K (meV) | K at 300 K | K at 600 K | Force constant (N/m) | 1000 ln β at 300 K | At 600 K |
| --- | --- | --- | --- | --- | --- | --- | --- | --- |
| Li | 1 | 2.532 | 31.762 | 47.391 | 82.025 | 50 | 41.96 | 10.89 |
| Li | 1 | 2.503 | 32.813 | 47.998 | 82.356 | 54 | 44.92 | 11.69 |
| Li | 2 | 2.520 | 30.494 | 46.792 | 81.708 | 46 | 39.04 | 10.11 |
| Li | 2 | 2.516 | 28.474 | 45.803 | 81.180 | 40 | 34.22 | 8.83 |
| Li | 2 | 2.505 | 29.258 | 46.192 | 81.388 | 43 | 36.12 | 9.33 |
| Li | 2 | 2.574 | 28.890 | 46.001 | 81.286 | 42 | 35.19 | 9.09 |
| Li | 1 | 2.537 | 31.521 | 47.257 | 81.953 | 49 | 41.31 | 10.71 |
| Li | 1 | 2.520 | 32.688 | 47.892 | 82.296 | 53 | 44.40 | 11.55 |
| Li | 2 | 2.516 | 31.051 | 47.038 | 81.837 | 48 | 40.24 | 10.43 |
| Li | 2 | 2.517 | 28.861 | 45.989 | 81.280 | 41 | 35.13 | 9.07 |
| Li | 1 | 2.540 | 30.985 | 46.981 | 81.804 | 47 | 39.96 | 10.35 |
| Li | 1 | 2.497 | 32.268 | 47.735 | 82.216 | 52 | 43.63 | 11.35 |
| Al | 1 | 2.387 | 27.916 | 46.072 | 81.348 | 164 | 10.08 | 2.62 |
| P | 2 | 2.387 | 23.917 | 44.138 | 80.315 | 137 | 6.48 | 1.67 |
| P | 2 | 2.438 | 23.691 | 44.077 | 80.285 | 135 | 6.41 | 1.65 |
| P | 2 | 2.389 | 24.024 | 44.190 | 80.343 | 138 | 6.55 | 1.69 |
| P | 2 | 2.310 | 23.566 | 43.992 | 80.238 | 133 | 6.31 | 1.62 |
| P | 2 | 2.308 | 23.435 | 43.941 | 80.211 | 132 | 6.25 | 1.61 |
| P | 2 | 2.428 | 23.630 | 44.059 | 80.275 | 135 | 6.39 | 1.64 |
| Sc | 1 | 2.502 | 23.995 | 44.552 | 80.549 | 216 | 4.86 | 1.26 |
| Cr | 1 | 2.308 | 22.727 | 43.916 | 80.208 | 221 | 3.75 | 0.97 |
| Fe | 1 | 2.349 | 18.225 | 42.079 | 79.242 | 150 | 2.25 | 0.57 |
| Ga | 1 | 2.428 | 15.477 | 41.273 | 78.829 | 142 | 1.36 | 0.35 |
| Ga | 1 | 2.395 | 15.667 | 41.384 | 78.888 | 148 | 1.43 | 0.36 |

## Limits

The motion is harmonic, so the peaks are symmetric. These values have no error bar of their own. The potential has no spins, so magnetic order, its heat capacity and its coupling to the lattice are left out. No separate long-range electric term is added to the phonons, so the splitting of longitudinal from transverse optical modes is missing at Γ and rough near it.
